# The orderings of LiPa2Cr6CuO24 on framework F4

The nominal charges in LiPa2Cr6CuO24 are Li +1, Pa +5, Cr +6, Cu +1 and O -2. This lists ways in which its elements can be arranged on one framework, each relaxed, atoms and cell together. These energies come from the open learned potential PET-OMat (pet-omat-s v1.0.0), an open potential that learned PBE, not from DFT, and are for static structures at zero pressure.

Framework F4 was taken from state S769. In its cell of 34 atoms, Li, Cr, Cu and Pa share sites, which gives 2520 arrangements. With the shared sites taken as alike it has space group P1, and 1 symmetry operations map the cell on itself. 264 distinct ones were relaxed. A lattice cluster expansion proposed most of them, by importance sampling, but every energy is the potential's own. In 174 the atoms left the framework as they relaxed.

The mean cell, in Å and degrees: a 6.900, b 8.209, c 9.779, α 109.9, β 80.4, γ 99.7
Its other atoms, in fractional coordinates:
O 0.833 0.058 0.919
O 0.502 0.295 0.534
O 0.876 0.165 0.549
O 0.277 0.114 0.961
O 0.646 0.270 0.822
O 0.667 0.401 0.148
O 0.184 0.144 0.341
O 0.156 0.265 0.751
O 0.175 0.234 0.065
O 0.578 0.436 0.581
O 0.376 0.474 0.935
O 0.880 0.312 0.322
O 0.133 0.495 0.528
O 0.604 0.707 0.170
O 0.962 0.524 0.979
O 0.503 0.650 0.438
O 0.047 0.900 0.690
O 0.265 0.848 0.122
O 0.201 0.691 0.797
O 0.895 0.740 0.333
O 0.727 0.666 0.861
O 0.471 0.976 0.666
O 0.916 0.957 0.130
O 0.254 0.864 0.409
The shared sites:
1 0.382 0.176 0.790
2 0.284 0.792 0.563
3 0.961 0.839 0.904
4 0.831 0.095 0.736
5 0.130 0.900 0.261
6 0.666 0.608 0.282
7 0.016 0.290 0.445
8 0.187 0.505 0.861
9 0.656 0.510 0.960
10 0.842 0.217 0.120

Each line gives the elements on the shared sites in that order, the space group before relaxing if it isn't P1, the number of arrangements that symmetry makes the same as this one, the relaxed volume in Å³/atom, and the energy in meV per atom above the lowest state of LiPa2Cr6CuO24 that the search found. These are the 100 lowest of the 264, in no order.

Cr Cr Li Cu Pa Cr Cr Pa Cr Cr, ×1, 15.78, +134.9, left the framework
Cu Cr Li Pa Cr Cr Cr Pa Cr Cr, ×1, 15.16, +135.4, left the framework
Cr Cr Cr Pa Li Cr Cr Cu Cr Pa, ×1, 15.16, +138.8, left the framework
Cr Pa Cr Cr Cr Li Pa Cu Cr Cr, ×1, 14.33, +137.3, left the framework
Cr Cr Cr Pa Li Pa Cr Cr Cr Cu, ×1, 14.32, +111.6, left the framework
Li Cr Cr Pa Cr Cr Cr Cr Cu Pa, ×1, 15.07, +126.4, left the framework
Cr Cr Cr Pa Cu Cr Pa Cr Li Cr, ×1, 14.76, +124.6, left the framework
Cr Pa Cr Pa Cr Cr Cr Cu Li Cr, ×1, 16.36, +130.6
Li Pa Cu Cr Cr Cr Cr Cr Cr Pa, ×1, 14.49, +127.4, left the framework
Cr Pa Cr Li Cr Cr Cr Pa Cu Cr, ×1, 15.64, +132.4, left the framework
Li Pa Cr Cr Cu Cr Cr Cr Cr Pa, ×1, 13.85, +125.5, left the framework
Cr Cr Cu Pa Li Pa Cr Cr Cr Cr, ×1, 14.62, +128.7
Cr Pa Cr Cr Cr Cr Cr Pa Li Cu, ×1, 15.97, +110.0, left the framework
Cu Cr Cr Cr Cr Cr Cr Pa Pa Li, ×1, 16.73, +133.6, left the framework
Li Cr Cr Pa Pa Cr Cr Cr Cr Cu, ×1, 13.88, +125.9, left the framework
Cr Pa Cr Pa Cr Cr Cr Li Cu Cr, ×1, 14.90, +118.7
Cu Cr Cr Cr Pa Cr Cr Li Pa Cr, ×1, 15.02, +134.5, left the framework
Cr Cu Cr Pa Pa Cr Cr Cr Cr Li, ×1, 14.93, +107.9, left the framework
Cu Pa Cr Pa Li Cr Cr Cr Cr Cr, ×1, 15.36, +101.6, left the framework
Cr Cr Pa Cr Cu Cr Cr Cr Pa Li, ×1, 15.60, +114.6, left the framework
Cr Cr Pa Pa Li Cr Cr Cr Cr Cu, ×1, 16.29, +119.0, left the framework
Cr Cr Cr Pa Pa Cr Cr Cr Cu Li, ×1, 14.10, +126.1
Cr Cu Cr Pa Li Cr Cr Cr Cr Pa, ×1, 15.28, +129.2, left the framework
Cr Cr Cr Cu Pa Cr Cr Cr Li Pa, ×1, 14.81, +121.3, left the framework
Li Cr Cr Cr Pa Cr Cr Pa Cu Cr, ×1, 14.95, +121.3, left the framework
Cr Pa Li Pa Cu Cr Cr Cr Cr Cr, ×1, 14.93, +125.4
Cr Cr Cr Pa Li Cr Cr Cr Pa Cu, ×1, 14.85, +110.6, left the framework
Li Cr Cr Pa Cu Cr Cr Pa Cr Cr, ×1, 13.60, +112.3
Cr Pa Cu Pa Li Cr Cr Cr Cr Cr, ×1, 15.51, +105.9
Cr Pa Cr Cr Pa Cr Cr Cr Li Cu, ×1, 15.47, +110.4
Cu Cr Cr Cr Pa Cr Cr Cr Pa Li, ×1, 14.78, +112.7, left the framework
Cr Cr Cu Pa Li Cr Cr Cr Pa Cr, ×1, 14.17, +108.2, left the framework
Cr Cr Cr Pa Cu Cr Cr Cr Li Pa, ×1, 15.48, +112.7
Cr Pa Cr Pa Li Cr Cr Cr Cr Cu, ×1, 15.10, +98.2, left the framework
Cr Cr Cr Cr Pa Li Cr Pa Cr Cu, ×1, 14.57, +135.4, left the framework
Cr Pa Cr Cu Cr Cr Cr Cr Li Pa, ×1, 15.59, +139.3
Cr Pa Cr Li Pa Cr Cr Cr Cu Cr, ×1, 16.11, +124.1
Cr Pa Cr Cr Cu Cr Cr Cr Pa Li, ×1, 16.13, +101.2, left the framework
Cr Cr Cr Cr Cr Pa Cr Li Pa Cu, ×1, 14.28, +133.3, left the framework
Cr Pa Cr Cr Li Cr Pa Cr Cr Cu, ×1, 13.52, +139.9, left the framework
Cu Cr Cr Cr Cr Pa Cr Cr Pa Li, ×1, 15.49, +123.2, left the framework
Cr Cu Cr Pa Cr Cr Cr Pa Cr Li, ×1, 17.15, +132.1, left the framework
Pa Cu Cr Pa Cr Cr Cr Cr Cr Li, ×1, 16.98, +132.9, left the framework
Cr Cr Cr Li Pa Cr Cr Pa Cu Cr, ×1, 15.62, +128.1, left the framework
Cr Pa Cu Cr Cr Pa Cr Cr Li Cr, ×1, 15.45, +133.5, left the framework
Pa Cr Cr Pa Li Cr Cr Cr Cr Cu, ×1, 14.19, +126.5, left the framework
Cr Cr Cu Pa Cr Cr Pa Cr Cr Li, ×1, 15.80, +137.3, left the framework
Pa Pa Cr Cr Li Cr Cr Cr Cu Cr, ×1, 16.26, +125.6, left the framework
Pa Cr Cr Cr Pa Cr Cr Cr Li Cu, ×1, 15.72, +127.9
Cr Li Cr Pa Pa Cr Cr Cu Cr Cr, ×1, 14.37, +140.1, left the framework
Li Pa Cr Pa Cr Cr Cr Cr Cr Cu, ×1, 14.83, +125.6
Cr Pa Cr Pa Cr Cr Cr Cu Cr Li, ×1, 15.36, +129.3, left the framework
Cr Pa Cr Li Cr Cu Cr Pa Cr Cr, ×1, 16.82, +137.7, left the framework
Li Cr Cr Pa Pa Cr Cr Cu Cr Cr, ×1, 13.59, +114.4, left the framework
Cr Cr Cr Cu Pa Cr Cr Cr Pa Li, ×1, 14.93, +132.4
Cr Pa Cr Cr Pa Cr Cr Cr Cu Li, ×1, 14.93, +119.9
Cr Pa Pa Cr Li Cr Cr Cr Cr Cu, ×1, 16.14, +115.3, left the framework
Cr Pa Cr Cr Cr Cr Li Cr Pa Cu, ×1, 15.74, +127.8, left the framework
Cr Cr Cr Pa Cr Cr Cr Li Pa Cu, ×1, 15.27, +131.4, left the framework
Cr Pa Cr Li Cr Cr Cr Cr Pa Cu, ×1, 15.81, +133.5
Cr Pa Cr Pa Cr Cr Cr Li Cr Cu, ×1, 14.96, +120.6
Cr Pa Cr Pa Cu Cr Cr Cr Li Cr, ×1, 15.63, +95.2
Cr Pa Cr Cu Pa Cr Cr Cr Cr Li, ×1, 14.81, +124.1
Cr Cr Cr Pa Cu Li Cr Pa Cr Cr, ×1, 15.35, +135.7, left the framework
Cr Cr Cr Cr Cr Pa Cu Cr Pa Li, ×1, 16.14, +124.3, left the framework
Cr Pa Cr Cr Cr Cu Cr Cr Pa Li, ×1, 16.26, +134.6, left the framework
Li Pa Cr Cr Pa Cr Cr Cr Cr Cu, ×1, 13.73, +133.1
Li Pa Pa Cr Cr Cr Cr Cr Cr Cu, ×1, 14.23, +135.5
Cr Cr Cr Cr Li Pa Cr Cr Pa Cu, ×1, 14.93, +137.9, left the framework
Cr Cr Li Pa Cr Cu Cr Pa Cr Cr, ×1, 15.39, +119.9, left the framework
Cr Pa Cr Pa Cr Li Cr Cr Cr Cu, ×1, 15.32, +126.7, left the framework
Cr Cr Cr Pa Cu Pa Cr Cr Cr Li, ×1, 15.36, +135.0, left the framework
Li Cr Cr Cr Pa Cr Cr Cr Pa Cu, ×1, 15.31, +128.2
Cr Cr Cr Cu Pa Cr Cr Pa Cr Li, ×1, 14.68, +116.4
Cr Cr Cr Cu Cr Pa Cr Cr Pa Li, ×1, 15.73, +125.3, left the framework
Cr Cr Cr Cu Cr Cr Cr Pa Pa Li, ×1, 17.05, +123.0, left the framework
Pa Cr Cr Li Pa Cr Cr Cr Cr Cu, ×1, 14.34, +137.5, left the framework
Li Cu Cr Cr Pa Cr Cr Cr Cr Pa, ×1, 15.06, +137.0, left the framework
Cr Cr Li Cr Cu Cr Cr Pa Pa Cr, ×1, 16.27, +139.7, left the framework
Pa Pa Cr Cr Li Cr Cr Cr Cr Cu, ×1, 15.01, +127.0, left the framework
Cr Pa Li Pa Cr Cr Cu Cr Cr Cr, ×1, 15.76, +138.5
Cr Cu Cr Pa Li Cr Cr Pa Cr Cr, ×1, 14.97, +133.2, left the framework
Cr Cr Cr Cu Pa Cr Cr Pa Li Cr, ×1, 14.80, +133.7
Cr Cr Cr Pa Cu Cr Cr Pa Cr Li, ×1, 14.89, +111.7, left the framework
Li Pa Cr Cr Cr Cr Cr Cr Pa Cu, ×1, 15.51, +140.5
Cr Cr Cr Pa Li Cr Cr Cu Pa Cr, ×1, 14.33, +120.9, left the framework
Pa Cr Cr Cr Pa Cr Cr Cu Li Cr, ×1, 15.45, +127.4, left the framework
Cr Cr Cr Pa Cu Cr Cr Cr Pa Li, ×1, 15.03, +99.1
Cr Li Cr Pa Pa Cr Cr Cr Cr Cu, ×1, 14.63, +119.9, left the framework
Cr Cr Cr Pa Pa Cr Cr Cr Li Cu, ×1, 14.11, +122.7, left the framework
Cr Pa Cr Pa Li Cr Cr Cr Cu Cr, ×1, 15.69, +100.7
Cr Pa Cr Cr Cu Cr Cr Cr Li Pa, ×1, 14.04, +122.0, left the framework
Cr Pa Cr Li Pa Cr Cr Cr Cr Cu, ×1, 14.76, +132.6
Cr Pa Cu Pa Cr Cr Cr Cr Cr Li, ×1, 15.14, +135.7
Cu Cr Cr Pa Pa Cr Cr Cr Cr Li, ×1, 14.58, +119.6
Cr Pa Cr Cu Pa Cr Cr Cr Li Cr, ×1, 15.86, +119.8
Cr Pa Cr Cr Pa Cr Cr Li Cu Cr, ×1, 13.76, +98.8, left the framework
Cr Pa Cr Pa Cu Cr Cr Cr Cr Li, ×1, 14.65, +103.8
Li Cr Pa Cr Cr Pa Cr Cr Cr Cu, ×1, 15.01, +138.5
Cr Pa Cr Cr Li Cr Cr Cr Pa Cu, ×1, 16.12, +111.2, left the framework

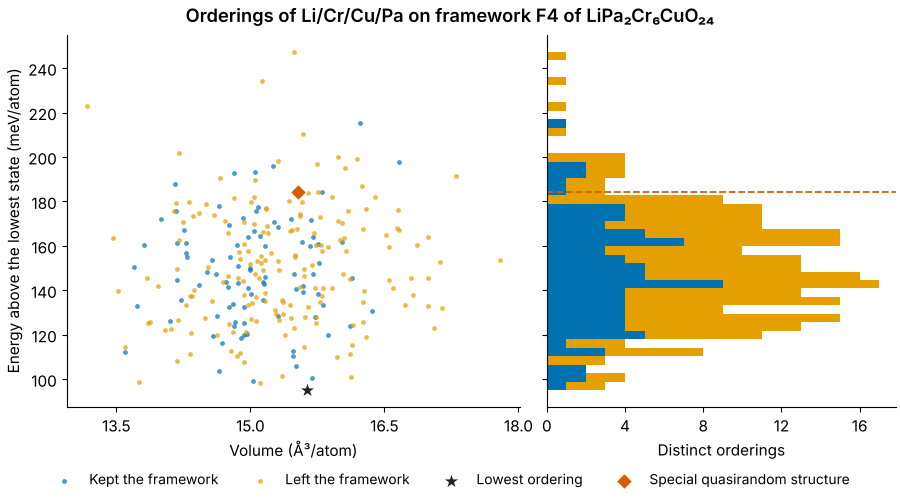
A sample of 264 orderings of Li/Cr/Cu/Pa in the 34-atom cell of framework F4, weighted towards low energies, lies from +95.2 to +247.5 meV/atom once relaxed. The special quasirandom structure lies at +184.4. In 174 the atoms left the framework.
